# Polymorphs under pressure: Cs3MgZnNiF9, polymorph F1

DFT here is VASP in r²SCAN+rVV10.

The nominal charges in Cs3MgZnNiF9 are Cs +1, Mg +2, Zn +2, Ni +2 and F -1.

## The polymorphs of Cs3MgZnNiF9 under pressure

Pressure favours the denser polymorph, since its free energy rises at a rate equal to its volume. All are counted from F1, which has the lowest free energy at 300 K among those calculated in DFT, though it need not have the lowest static energy. To first order, one that lies ΔF above it and differs in volume by ΔV overtakes it at P = −ΔF/ΔV, where one GPa times one Å³ is 6.2415 meV. The static energy ΔE gives a second estimate, without vibrations or the orderings' entropy.

No new runs are needed for this. A static energy is that of the polymorph's lowest state, as it was relaxed for the ranking in r²SCAN+rVV10 without a U and with spins started parallel, with no spin–orbit coupling, and a volume is the mean over its states by their shares at 300 K. The free energies are those of the polymorphs' ranking, which adds the learned potential's harmonic vibrations and the orderings' entropy to DFT's energies. A relaxation settles a volume only roughly, so a ΔV within a chosen 0.5%, here 0.079 Å³/atom, is taken to leave the crossing unresolved.

| polymorph | volume (Å³/atom) | ΔV (Å³/atom) | ΔF at 300 K (meV/atom) | static ΔE (meV/atom) | crossing at 300 K (GPa) | static crossing (GPa) |
| --- | --- | --- | --- | --- | --- | --- |
| F1 | 15.869 | 0.000 | 0.00 | 0.00 | — | — |
| F2 | 15.450 | -0.419 | +5.04 | +4.22 | 1.93 | 1.61 |
| F3 | 15.124 | -0.745 | +12.50 | +11.75 | 2.69 | 2.53 |
| S1079 | 17.191 | +1.322 | +25.04 | +29.04 | none | none |
| S1194 | 16.305 | +0.436 | +44.76 | +37.30 | none | none |
| F4 | 14.584 | -1.285 | +48.37 | +47.91 | 6.03 | 5.97 |
| S1489 | 17.963 | +2.094 | +51.44 | +58.54 | none | none |

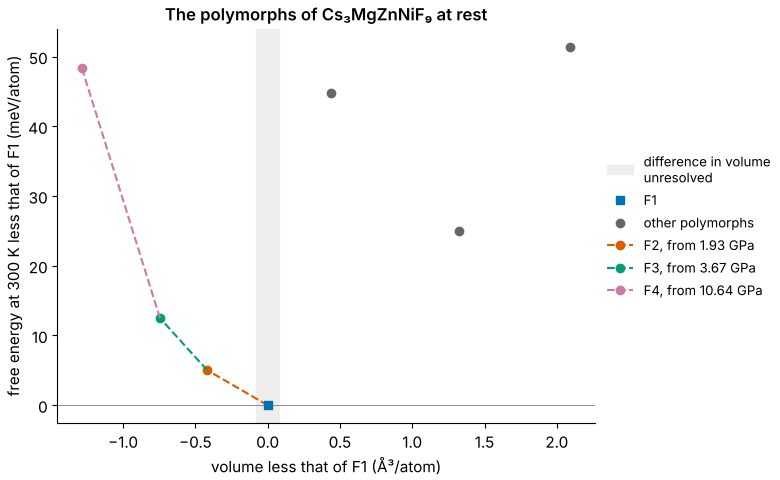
Each polymorph's free energy at 300 K against its static volume, both counted from those of F1. Pressure favours the points to the left. A dashed line leads to each polymorph that takes over, and its steepness is proportional to the pressure at which it does.

First order neglects that two polymorphs may compress differently, so it holds only at a pressure that is small beside the bulk modulus. That of F1's main ordering is 54.8 GPa, and the order is followed to a fifth of it, 11.0 GPa. At 300 K, F2 takes over from F1 at 5.04/(0.419 × 6.2415) = 1.93 GPa. Moving their difference in volume by 0.079 either way makes that 1.62 to 2.37 GPa, and each meV per atom of error in their free energies moves it by 0.38 GPa. At 300 K, F3 takes over from F2 at 7.46/(0.326 × 6.2415) = 3.67 GPa. Moving their difference in volume by 0.079 either way makes that 2.95 to 4.84 GPa, and each meV per atom of error in their free energies moves it by 0.49 GPa. At 300 K, F4 takes over from F3 at 35.87/(0.540 × 6.2415) = 10.64 GPa. Moving their difference in volume by 0.079 either way makes that 9.28 to above 11.0 GPa, and each meV per atom of error in their free energies moves it by 0.30 GPa.

warning: A takeover at over about a twelfth of the bulk modulus can be far off in first order, or not happen at all. The less dense polymorph is often the softer, so the difference in volume shrinks under pressure, which no range here covers.

### How far to trust it

The thermal terms are the learned potential's and harmonic, which is poor for a polymorph with soft modes, and nothing here measures their error. The volumes are static ones at rest, so thermal expansion is left out. Only polymorphs that were calculated in DFT are compared, so a denser one that is high at rest would be missed, and so would decomposition into other compounds. The first-order comparison has no U, whose effect on that order wasn't calculated.
